# The orderings of Cs8Na8LiGaCuAgCl20 on framework F4

The nominal charges in Cs8Na8LiGaCuAgCl20 are Cs +1, Na +1, Li +1, Ga +1, Cu +1, Ag +1 and Cl -1. This lists ways in which its elements can be arranged on one framework, each relaxed, atoms and cell together. These energies come from a learned interatomic potential, not from DFT, and are for static structures at zero pressure.

Framework F4 was taken from state S3668. In its cell of 40 atoms, Li, Cu, Ga and Ag share sites, which gives 24 arrangements. With the shared sites taken as alike it has space group P1, and 1 symmetry operations map the cell on itself. Symmetry leaves 24 distinct ones, and all were relaxed. In 7 the atoms left the framework as they relaxed.

The mean cell, in Å and degrees: a 4.844, b 10.494, c 24.158, α 89.5, β 95.8, γ 89.5
Its other atoms, in fractional coordinates:
Cs 0.723 0.728 0.147
Cs 0.824 0.704 0.338
Cs 0.788 0.222 0.159
Cs 0.886 0.272 0.350
Cs 0.166 0.821 0.641
Cs 0.275 0.744 0.837
Cs 0.631 0.287 0.653
Cs 0.375 0.294 0.863
Na 0.009 0.579 0.006
Na 0.512 0.360 0.490
Na 0.469 0.356 0.020
Na 0.515 0.855 0.987
Na 0.060 0.593 0.502
Na 0.534 0.861 0.498
Na 0.013 0.091 0.503
Na 0.974 0.078 0.991
Cl 0.496 0.098 0.036
Cl 0.281 0.727 0.240
Cl 0.038 0.829 0.034
Cl 0.733 0.979 0.892
Cl 0.948 0.328 0.970
Cl 0.343 0.515 0.408
Cl 0.167 0.122 0.753
Cl 0.159 0.510 0.692
Cl 0.476 0.131 0.441
Cl 0.722 0.828 0.743
Cl 0.799 0.475 0.239
Cl 0.842 0.499 0.825
Cl 0.484 0.601 0.964
Cl 0.242 0.467 0.108
Cl 0.580 0.632 0.554
Cl 0.800 0.972 0.250
Cl 0.326 0.218 0.254
Cl 0.634 0.018 0.582
Cl 0.037 0.337 0.537
Cl 0.017 0.841 0.463
The shared sites:
1 0.780 0.024 0.788
2 0.328 0.984 0.271
3 0.680 0.564 0.735
4 0.287 0.491 0.218

Each line gives the elements on the shared sites in that order, the space group before relaxing if it isn't P1, the number of arrangements that symmetry makes the same as this one, the relaxed volume in Å³/atom, and the energy in meV per atom above the lowest state of Cs8Na8LiGaCuAgCl20 that the search found. 

Ag Ga Cu Li, ×1, 30.21, +54.9
Cu Li Ga Ag, ×1, 30.62, +63.9
Ga Li Cu Ag, ×1, 30.93, +55.9
Ag Cu Ga Li, ×1, 30.67, +66.4
Cu Ga Li Ag, ×1, 30.38, +57.7
Ga Cu Li Ag, ×1, 30.32, +60.8
Li Ag Ga Cu, ×1, 30.51, +60.9, left the framework
Li Ga Ag Cu, ×1, 30.05, +61.2
Cu Ag Li Ga, ×1, 30.56, +53.0, left the framework
Ag Li Ga Cu, ×1, 30.72, +68.7
Ag Ga Li Cu, ×1, 30.01, +58.8
Cu Li Ag Ga, ×1, 31.02, +64.3, left the framework
Cu Ag Ga Li, ×1, 30.52, +64.3
Ga Cu Ag Li, ×1, 30.02, +59.5
Li Ga Cu Ag, ×1, 30.45, +57.8
Cu Ga Ag Li, ×1, 30.20, +56.7
Li Cu Ga Ag, ×1, 30.83, +67.6
Ga Ag Cu Li, ×1, 30.84, +56.9
Li Cu Ag Ga, ×1, 30.78, +54.9, left the framework
Ga Ag Li Cu, ×1, 29.95, +55.9, left the framework
Ag Li Cu Ga, ×1, 30.86, +64.0
Ag Cu Li Ga, ×1, 30.20, +63.7, left the framework
Li Ag Cu Ga, ×1, 31.20, +67.7
Ga Li Ag Cu, ×1, 30.01, +53.3, left the framework

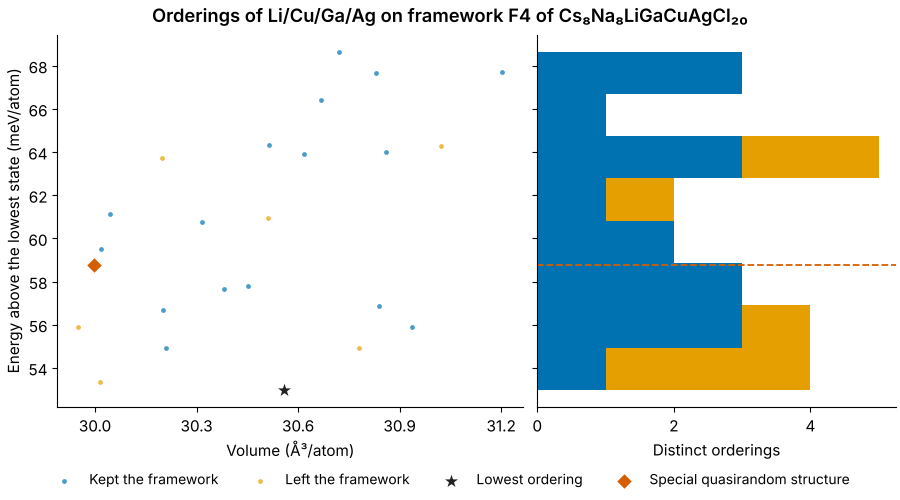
The 24 distinct orderings of Li/Cu/Ga/Ag in the 40-atom cell of framework F4 lie from +53.0 to +68.7 meV/atom once relaxed. The special quasirandom structure lies at +58.8. The mean over all arrangements is +60.4. In 7 the atoms left the framework.
